# Inelastic neutron scattering: TaBi6SbF40, polymorph S45

The nominal charges in TaBi6SbF40 are Ta +5, Bi +5, Sb +5 and F -1.

The phonons here are calculated in the learned interatomic potential that was used for the structure search.

A neutron that creates a phonon loses that phonon's energy, so the scattering at each momentum transfer Q maps the spectrum. For one mode of angular frequency ω and eigenvector e, the strength is |Σ b·exp(−Q·U·Q/2)·(Q·e)/√m|²·(n + 1)·ħ/(2ω). Σ runs over the primitive cell's N atoms, b is the natural element's coherent scattering length in pymatgen's table, U the atom's mean square displacement, m its mass and n the mode's occupation. The dynamical matrix is taken at Q with the atoms' positions in its phases, so e already holds the phase factor through which the atoms interfere. S(Q, E) is the sum of the strengths in an energy bin, averaged over the directions of Q, and divided by N and by the bin's width. Modes under 0.1 THz are left out.

## Polymorph S45

The phonons are the learned potential's, from a supercell of 3120 atoms. In each of 40 shells of Q, 0.25 1/Å thick, 100 vectors were drawn at random. The table gives S(Q, E) in thousandths of fm² per meV and atom, averaged over ranges of Q in 1/Å. Empty rows are skipped. Below the optical modes the scattering comes from few of the vectors, and is the least sure. Warming fills the low modes, but its thermal factor also weakens every one-phonon line, so the warm spectrum can lie under the cold one at high energies.

| Energy (meV) | 20 K, Q 0 to 2 | 20 K, Q 2 to 4 | 20 K, Q 4 to 6 | 20 K, Q 6 to 8 | 20 K, Q 8 to 10 | 300 K, Q 2 to 10 |
| --- | --- | --- | --- | --- | --- | --- |
| 0.0 to 2.5 | 1.9 | 17.5 | 52.7 | 63.5 | 135.9 | 280.5 |
| 2.5 to 4.9 | 5.8 | 59.1 | 162.6 | 303.8 | 392.4 | 613.7 |
| 4.9 to 7.4 | 7.1 | 70.7 | 157.4 | 328.9 | 434.0 | 466.2 |
| 7.4 to 9.8 | 0.7 | 16.7 | 47.1 | 75.8 | 107.2 | 72.2 |
| 9.8 to 12.3 | 3.4 | 58.5 | 145.2 | 236.4 | 324.7 | 204.8 |
| 12.3 to 14.8 | 3.0 | 44.9 | 104.7 | 186.4 | 260.2 | 129.0 |
| 14.8 to 17.2 | 4.6 | 53.4 | 134.8 | 223.2 | 305.3 | 138.5 |
| 17.2 to 19.7 | 2.2 | 28.2 | 72.6 | 118.9 | 154.4 | 66.6 |
| 19.7 to 22.1 | 3.4 | 32.5 | 79.9 | 127.0 | 166.0 | 66.2 |
| 22.1 to 24.6 | 3.9 | 30.9 | 73.1 | 127.0 | 165.5 | 58.5 |
| 24.6 to 27.1 | 4.6 | 26.4 | 63.6 | 112.4 | 146.2 | 48.4 |
| 27.1 to 29.5 | 4.0 | 20.3 | 50.0 | 86.3 | 119.9 | 36.4 |
| 29.5 to 32.0 | 3.1 | 14.1 | 33.3 | 58.7 | 83.5 | 24.5 |
| 32.0 to 34.4 | 1.8 | 6.7 | 15.4 | 26.8 | 40.6 | 11.5 |
| 34.4 to 36.9 | 2.6 | 10.5 | 25.5 | 44.4 | 63.4 | 18.5 |
| 36.9 to 39.3 | 2.0 | 8.3 | 20.6 | 38.7 | 52.7 | 16.1 |
| 39.3 to 41.8 | 1.1 | 4.4 | 11.7 | 22.8 | 31.2 | 9.1 |
| 41.8 to 44.3 | 0.4 | 1.7 | 4.8 | 8.5 | 11.9 | 3.6 |
| 49.2 to 51.6 | 0.3 | 2.2 | 5.0 | 8.6 | 13.9 | 4.0 |
| 51.6 to 54.1 | 0.2 | 1.4 | 3.4 | 6.8 | 8.5 | 2.8 |
| 54.1 to 56.6 | 0.4 | 3.0 | 7.2 | 13.4 | 19.5 | 5.8 |
| 56.6 to 59.0 | 0.5 | 2.8 | 7.0 | 12.2 | 19.0 | 5.4 |
| 59.0 to 61.5 | 0.3 | 1.6 | 4.4 | 7.3 | 10.6 | 3.1 |
| 61.5 to 63.9 | 0.2 | 1.5 | 4.0 | 6.5 | 10.0 | 2.8 |
| 63.9 to 66.4 | 0.0 | 0.1 | 0.2 | 0.2 | 0.4 | 0.1 |
| 73.8 to 76.2 | 1.0 | 5.6 | 15.4 | 27.3 | 39.6 | 9.3 |
| 76.2 to 78.7 | 2.2 | 11.1 | 28.9 | 47.3 | 70.9 | 17.3 |
| 78.7 to 81.2 | 0.9 | 5.5 | 14.6 | 23.6 | 35.8 | 8.5 |
| 81.2 to 83.6 | 0.7 | 3.8 | 9.8 | 16.2 | 25.2 | 5.7 |
| 83.6 to 86.1 | 0.2 | 0.9 | 2.4 | 4.0 | 5.9 | 1.4 |
| 86.1 to 88.5 | 0.4 | 2.6 | 6.8 | 11.6 | 17.4 | 4.0 |
| 88.5 to 91.0 | 0.1 | 1.0 | 2.6 | 4.1 | 6.3 | 1.5 |
| 91.0 to 93.5 | 0.1 | 0.8 | 2.1 | 3.5 | 5.1 | 1.2 |
| 93.5 to 95.9 | 0.3 | 0.9 | 2.2 | 3.9 | 5.9 | 1.4 |

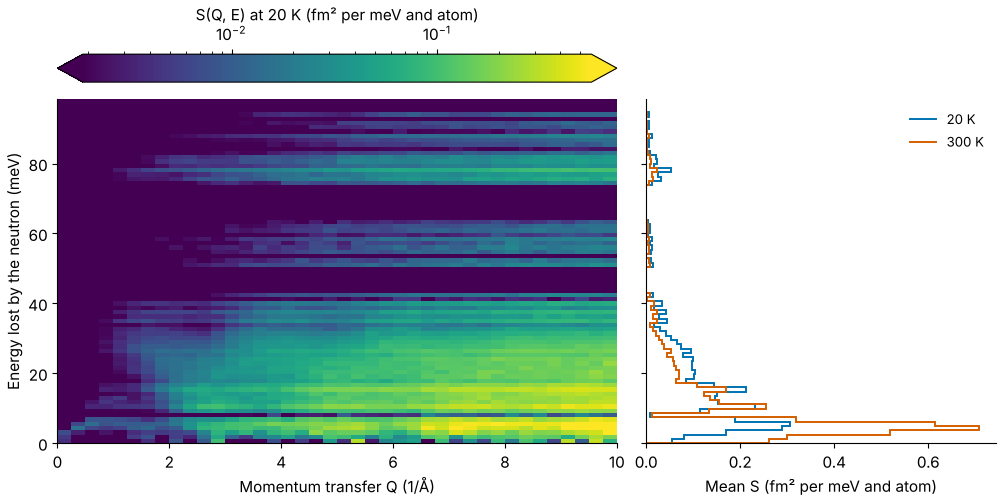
The coherent one-phonon scattering by a powder of S45 at 20 K (left, on a logarithmic scale), and its mean over Q from 2 to 10 1/Å at two temperatures (right). The speckle comes from sampling 100 vectors in each shell of Q.

These are the peaks of the mean spectrum at 20 K. A peak is a bin, 1.23 meV wide, that stands over three combined standard errors above the dip between it and any higher one. The search starts after the first bin that lies wholly above 0.1 THz, and at most the ten highest are listed.

| Energy (meV) | THz | S (fm² per meV and atom) | Standard error of S over ten batches of directions |
| --- | --- | --- | --- |
| 5.5 | 1.34 | 0.3058 | ±0.0055 |
| 10.5 | 2.53 | 0.2304 | ±0.0038 |
| 15.4 | 3.72 | 0.2133 | ±0.0031 |
| 20.3 | 4.91 | 0.1044 | ±0.0017 |
| 26.4 | 6.39 | 0.0955 | ±0.0010 |
| 35.0 | 8.47 | 0.0439 | ±0.0009 |
| 37.5 | 9.07 | 0.0426 | ±0.0005 |
| 40.0 | 9.66 | 0.0326 | ±0.0006 |
| 75.6 | 18.29 | 0.0322 | ±0.0008 |
| 78.1 | 18.88 | 0.0534 | ±0.0006 |

## Limits

As a test, six supercells were drawn from the harmonic phonons' own distribution of displacements, with zero-point motion. This is the rms force that the harmonic constants miss in them, as a share of the whole, at the first of 100, 300 and 600 K where it passes 40%. The test's supercell is smaller than the phonons', and has harmonic constants of its own. A large share need not shift an element's mean frequency much.

| T (K) | All atoms of S45 | F | Sb | Ta | Bi |
| --- | --- | --- | --- | --- | --- |
| 600 | 45% | 49% | 37% | 37% | 41% |

The bars cover the sampling alone. Incoherent scattering, absorption, scattering by several phonons and the modes' widths are left out, as is which Q and E an instrument can reach. With the force constants interpolated between the supercell's own wave vectors, S45 has imaginary modes down to 0.57i THz, which are left out of any sum that meets them. At q = (−1/5, −1/10, −1/10) in the conventional cell's reciprocal axes, interpolation gives 0.57i THz, and a supercell that holds that wave vector gives 0.38 THz. So that mode is an artefact of the interpolation. False softness tends to overstate the atoms' thermal motion, and makes other values that hang on the lowest modes less sure. In S45 45% of the rms force at 600 K isn't harmonic, so its values at that temperature and above are rough. No separate long-range electric term is added to the phonons, so the splitting of longitudinal from transverse optical modes is missing at Γ and rough near it.
